# Thermal expansion and heat capacity: SrVPo3, polymorph S1

The nominal charges in SrVPo3 are Sr +2, V +4 and Po -2.

The potential here is PET-MAD (pet-mad-s v1.6.0), an open one that learned r²SCAN and covers these elements. It has no spin–orbit coupling, and no bar covers that. Po is given a mass of 208.98, and the heat and damage of radioactive decay are left out.

A harmonic crystal doesn't expand. A real one does because its frequencies change with strain, so that straining it can lower the phonons' free energy at the cost of some elastic energy. Two routes are taken. The first expands to first order about the static structure, which gives every direction. The second finds the least of the free energy over several volumes, which also gives the bulk modulus against temperature, but it keeps the static shape of the cell at each volume. Neither includes the change of frequency that the phonons' own amplitudes bring.

## Polymorph S1

The structure (P1, 20 atoms) was taken from DFT and relaxed again in PET-MAD, since phonons need a structure at rest in the forces that are used. Its volume went from 33.382 to 32.377 Å³ per atom, a change of −3.0%, and the furthest that an atom moved within the cell was 0.223 Å. The conventional cell is then a = 6.656, b = 6.926 and c = 14.326 Å, with α = 83.4°, β = 80.8° and γ = 89.9°.

The force constants come from moving each of the 20 atoms of the primitive cell by ±0.02 Å along three axes, in a supercell of 180 atoms whose shortest repeat is 18.7 Å. On a mesh of 12×12×6 wave vectors, which avoids Γ, the frequencies reach 8.20 THz and average 3.16 THz. The lowest is 0.08 THz, so none is imaginary.

The mesh's modes are spread as follows, per atom of the crystal. Each mode is divided among the elements by their shares of its kinetic energy.

| Frequency (THz) | All | V | Sr | Po |
| --- | --- | --- | --- | --- |
| 0.00 to 0.27 | 0.0043 | 0.0003 | 0.0004 | 0.0036 |
| 0.27 to 0.55 | 0.0296 | 0.0020 | 0.0032 | 0.0245 |
| 0.55 to 0.82 | 0.0566 | 0.0024 | 0.0101 | 0.0441 |
| 0.82 to 1.09 | 0.1641 | 0.0033 | 0.0404 | 0.1204 |
| 1.09 to 1.37 | 0.1771 | 0.0040 | 0.0368 | 0.1363 |
| 1.37 to 1.64 | 0.1913 | 0.0089 | 0.0224 | 0.1600 |
| 1.64 to 1.91 | 0.1955 | 0.0082 | 0.0132 | 0.1741 |
| 1.91 to 2.19 | 0.2358 | 0.0089 | 0.0110 | 0.2159 |
| 2.19 to 2.46 | 0.2662 | 0.0075 | 0.0188 | 0.2400 |
| 2.46 to 2.73 | 0.3521 | 0.0045 | 0.1363 | 0.2113 |
| 2.73 to 3.01 | 0.3001 | 0.0031 | 0.1245 | 0.1725 |
| 3.01 to 3.28 | 0.1176 | 0.0027 | 0.0155 | 0.0993 |
| 3.28 to 3.55 | 0.0986 | 0.0013 | 0.0005 | 0.0969 |
| 3.55 to 3.83 | 0.0481 | 0.0001 | 0.0314 | 0.0166 |
| 3.83 to 4.10 | 0.1418 | 0.0001 | 0.1167 | 0.0250 |
| 4.10 to 4.37 | 0.0212 | 0.0000 | 0.0187 | 0.0025 |
| 5.19 to 5.46 | 0.0389 | 0.0331 | 0.0000 | 0.0057 |
| 5.46 to 5.74 | 0.1451 | 0.1270 | 0.0000 | 0.0181 |
| 5.74 to 6.01 | 0.0396 | 0.0350 | 0.0000 | 0.0045 |
| 6.01 to 6.28 | 0.0354 | 0.0327 | 0.0000 | 0.0027 |
| 6.28 to 6.56 | 0.0326 | 0.0301 | 0.0000 | 0.0026 |
| 6.56 to 6.83 | 0.0194 | 0.0181 | 0.0000 | 0.0014 |
| 6.83 to 7.10 | 0.0139 | 0.0130 | 0.0000 | 0.0008 |
| 7.10 to 7.38 | 0.0562 | 0.0533 | 0.0000 | 0.0029 |
| 7.38 to 7.65 | 0.0806 | 0.0757 | 0.0000 | 0.0048 |
| 7.65 to 7.92 | 0.0764 | 0.0707 | 0.0000 | 0.0057 |
| 7.92 to 8.20 | 0.0618 | 0.0539 | 0.0000 | 0.0079 |

### Heat capacity and entropy

With x = hν/kT, a mode adds k·x²eˣ/(eˣ − 1)² to the heat capacity, k[x/(eˣ − 1) − ln(1 − e⁻ˣ)] to the entropy, and hν/2 + kT ln(1 − e⁻ˣ) to the free energy. These are averaged over the mesh, and given per atom. The mean square frequency is 13.92 THz², which corresponds to a Debye temperature of (h/k)·√(5⟨ν²⟩/3) = 231 K.

| T (K) | Free energy (meV) | Energy (meV) | Entropy (k) | Cv (k) | Cv (J/(g K)) |
| --- | --- | --- | --- | --- | --- |
| 0 | 19.62 | 19.62 | 0.0000 | 0.0000 | 0.0000 |
| 30 | 19.18 | 20.55 | 0.5321 | 0.9850 | 0.0535 |
| 40 | 18.57 | 21.58 | 0.8709 | 1.3722 | 0.0745 |
| 50 | 17.68 | 22.89 | 1.2104 | 1.6686 | 0.0906 |
| 75 | 14.21 | 27.06 | 1.9877 | 2.1498 | 0.1168 |
| 100 | 9.20 | 32.01 | 2.6472 | 2.4244 | 0.1317 |
| 125 | 2.88 | 37.43 | 3.2075 | 2.5912 | 0.1407 |
| 150 | −4.57 | 43.13 | 3.6901 | 2.6977 | 0.1465 |
| 200 | −22.25 | 55.05 | 4.4847 | 2.8179 | 0.1530 |
| 250 | −42.99 | 67.33 | 5.1208 | 2.8795 | 0.1564 |
| 300 | −66.22 | 79.82 | 5.6492 | 2.9147 | 0.1583 |
| 350 | −91.56 | 92.43 | 6.1002 | 2.9366 | 0.1595 |
| 400 | −118.71 | 105.12 | 6.4934 | 2.9510 | 0.1603 |
| 450 | −147.45 | 117.85 | 6.8416 | 2.9611 | 0.1608 |
| 500 | −177.61 | 130.63 | 7.1539 | 2.9683 | 0.1612 |
| 600 | −241.66 | 156.25 | 7.6961 | 2.9779 | 0.1617 |
| 700 | −310.01 | 181.94 | 8.1556 | 2.9837 | 0.1620 |
| 800 | −382.05 | 207.67 | 8.5542 | 2.9874 | 0.1622 |
| 900 | −457.31 | 233.43 | 8.9063 | 2.9900 | 0.1624 |
| 1000 | −535.44 | 259.20 | 9.2214 | 2.9919 | 0.1625 |

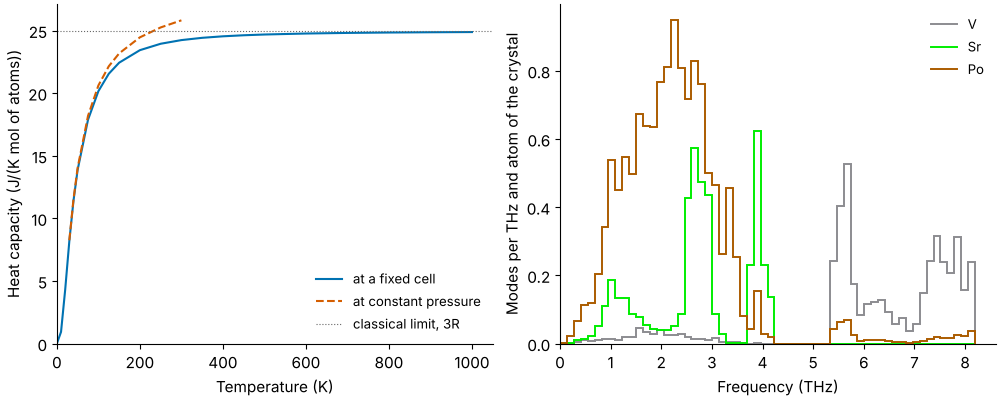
The lattice's heat capacity in S1 (left), and the density of the phonons from which it comes, divided among the elements by their shares of each mode's kinetic energy (right). The curve at constant pressure ends before the strain from warming passes 1.7% in the mean or 3% in one direction.

### Stiffness

The cell was strained by ±0.6% in each of the six Voigt directions, with shears as engineering strains, and its atoms were relaxed each time. x, y and z are the Cartesian axes in which the conventional cell's unit vectors are a = (1.000, 0.000, −0.001), b = (0.001, 1.000, −0.004), c = (0.160, 0.118, 0.980). Stresses are in GPa, and positive in tension.

| Strain | xx | yy | zz | yz | xz | xy | Energy (meV/atom) | Largest shift (Å) |
| --- | --- | --- | --- | --- | --- | --- | --- | --- |
| +xx | 0.616 | 0.133 | 0.055 | −0.002 | −0.003 | 0.000 | 0.377 | 0.006 |
| −xx | −0.650 | −0.138 | −0.054 | 0.002 | 0.003 | 0.000 | 0.391 | 0.007 |
| +yy | 0.132 | 0.331 | 0.086 | −0.005 | 0.002 | 0.000 | 0.203 | 0.009 |
| −yy | −0.139 | −0.362 | −0.087 | 0.003 | −0.003 | −0.001 | 0.216 | 0.008 |
| +zz | 0.056 | 0.079 | 0.162 | −0.011 | −0.001 | 0.001 | 0.092 | 0.028 |
| −zz | −0.058 | −0.090 | −0.140 | 0.003 | −0.005 | −0.003 | 0.080 | 0.022 |
| +yz | −0.002 | −0.004 | −0.009 | 0.019 | 0.002 | 0.003 | 0.011 | 0.020 |
| −yz | 0.003 | 0.004 | 0.006 | −0.028 | −0.002 | −0.005 | 0.016 | 0.016 |
| +xz | −0.004 | 0.001 | 0.004 | −0.001 | 0.020 | 0.001 | 0.012 | 0.012 |
| −xz | 0.003 | −0.004 | −0.007 | −0.004 | −0.020 | −0.001 | 0.011 | 0.013 |
| +xy | −0.002 | 0.000 | 0.003 | 0.003 | 0.001 | 0.176 | 0.107 | 0.003 |
| −xy | −0.001 | −0.001 | −0.003 | −0.004 | 0.000 | −0.177 | 0.107 | 0.003 |

Each column of the stiffness is the difference between two such stresses over 0.012. So C₁₁ = (0.616 − (−0.650))/0.012 = 105.5 GPa. Making the matrix symmetric and giving it the relaxed structure's symmetry changes no entry by more than 0.3 GPa.

| C (GPa) | xx | yy | zz | yz | xz | xy |
| --- | --- | --- | --- | --- | --- | --- |
| xx | 105.5 | 22.5 | 9.3 | −0.4 | −0.6 | 0.0 |
| yy | 22.5 | 57.8 | 14.2 | −0.7 | 0.4 | 0.1 |
| zz | 9.3 | 14.2 | 25.2 | −1.2 | 0.6 | 0.5 |
| yz | −0.4 | −0.7 | −1.2 | 3.9 | 0.3 | 0.6 |
| xz | −0.6 | 0.4 | 0.6 | 0.3 | 3.3 | 0.1 |
| xy | 0.0 | 0.1 | 0.5 | 0.6 | 0.1 | 29.5 |

Its least eigenvalue is 3.1 GPa, so it resists every strain. Its inverse is the compliance S, and one over the sum of S's upper left nine entries is the static bulk modulus under even pressure, 21.4 GPa.

### Grüneisen parameters

The force constants were calculated again in each of the twelve strained cells. A mode with eigenvector e and angular frequency ω then has γᵢ = −⟨e|∂D/∂εᵢ|e⟩/(2ω²) = −∂ln ω/∂εᵢ, where D is the dynamical matrix, and its volume parameter is the mean of γ along x, y and z. The optical modes at Γ are these. Modes within 0.005 THz share their mean. No separate long-range electric term is added to the phonons, so the splitting of longitudinal from transverse optical modes is missing at Γ and rough near it.

| Mode | THz | Mostly | γ xx | γ yy | γ zz | γ volume |
| --- | --- | --- | --- | --- | --- | --- |
| 4 | 0.19 | Po 77% | 1.17 | 2.20 | 26.39 | 9.92 |
| 5 | 0.37 | Po 77% | −0.79 | 6.02 | 11.18 | 5.47 |
| 6 | 0.91 | Po 69% | −1.01 | −0.50 | −4.71 | −2.07 |
| 7 | 0.93 | Po 71% | 0.93 | 7.59 | −1.10 | 2.47 |
| 8 | 1.03 | Po 72% | 3.14 | −1.21 | 1.81 | 1.25 |
| 9 | 1.08 | Po 67% | 1.24 | −1.39 | −5.28 | −1.81 |
| 10 | 1.10 | Po 69% | 0.79 | −0.49 | 3.50 | 1.27 |
| 11 | 1.15 | Po 77% | −1.66 | 1.96 | −0.87 | −0.19 |
| 12 | 1.21 | Po 75% | 1.19 | 0.30 | −1.26 | 0.08 |
| 13 | 1.48 | Po 75% | −0.71 | −0.55 | −1.94 | −1.07 |
| 14 | 1.50 | Po 77% | −0.57 | −0.38 | −0.13 | −0.36 |
| 15 | 1.63 | Po 73% | 2.45 | −1.16 | 0.06 | 0.45 |
| 16 | 1.67 | Po 88% | 2.49 | 5.43 | −0.14 | 2.59 |
| 17 | 1.70 | Po 89% | 2.38 | 4.79 | −0.33 | 2.28 |
| 18 | 1.76 | Po 94% | 2.07 | 1.62 | −0.10 | 1.20 |
| 19 | 2.00 | Po 95% | 0.79 | 0.28 | 0.52 | 0.53 |
| 20 | 2.01 | Po 89% | 1.78 | 1.76 | −0.05 | 1.16 |
| 21 | 2.03 | Po 90% | 2.05 | 2.08 | −0.06 | 1.36 |
| 22 | 2.11 | Po 98% | 2.28 | 0.84 | 0.77 | 1.30 |
| 23 | 2.14 | Po 98% | 2.16 | 0.51 | 0.43 | 1.03 |
| 24 | 2.17 | Po 99% | 0.58 | −0.01 | 0.02 | 0.19 |
| 25 | 2.22 | Po 99% | 1.80 | 0.08 | 0.36 | 0.75 |
| 26 | 2.23 | Po 97% | 1.65 | 0.99 | 0.79 | 1.14 |
| 27 | 2.25 | Po 96% | 1.72 | 0.80 | −0.31 | 0.74 |
| 28 | 2.58 | Sr 65% | −1.71 | 0.39 | 1.05 | −0.09 |
| 29 | 2.67 | Sr 69% | −0.90 | 5.90 | −0.08 | 1.64 |
| 30 | 2.67 | Sr 71% | −0.90 | 5.90 | −0.08 | 1.64 |
| 31 | 2.69 | Sr 68% | −0.91 | 5.48 | −0.25 | 1.44 |
| 32 | 2.71 | Sr 58% | −0.64 | 0.56 | 1.01 | 0.31 |
| 33 | 2.77 | Po 87% | 1.04 | 0.74 | 0.50 | 0.76 |
| 34 | 2.78 | Po 87% | 1.18 | 1.17 | 0.41 | 0.92 |
| 35 | 2.80 | Po 89% | 1.26 | 0.79 | 0.33 | 0.79 |
| 36 | 2.83 | Sr 56% | −1.28 | 0.82 | 0.91 | 0.15 |
| 37 | 2.87 | Sr 68% | 0.84 | 7.41 | −0.39 | 2.62 |
| 38 | 2.93 | Sr 74% | 0.98 | 8.29 | −0.84 | 2.81 |
| 39 | 3.10 | Po 96% | 1.37 | 1.45 | 0.35 | 1.06 |
| 40 | 3.14 | Po 95% | 0.91 | 1.66 | 0.16 | 0.91 |
| 41 | 3.18 | Po 97% | 1.30 | 1.22 | 0.38 | 0.97 |
| 42 | 3.32 | Po 97% | 0.25 | −0.51 | 0.63 | 0.13 |
| 43 | 3.48 | Po 98% | 0.37 | 1.84 | 0.36 | 0.86 |
| 44 | 3.48 | Po 98% | 0.37 | 1.84 | 0.36 | 0.86 |
| 45 | 3.78 | Sr 70% | 7.10 | −0.22 | −0.37 | 2.17 |
| 46 | 3.83 | Sr 70% | 7.15 | −0.33 | −0.48 | 2.11 |
| 47 | 3.85 | Sr 73% | 7.21 | 0.30 | −0.50 | 2.34 |
| 48 | 3.93 | Sr 73% | 7.14 | 0.20 | −0.58 | 2.25 |
| 49 | 5.48 | V 96% | 1.12 | 1.06 | 0.63 | 0.94 |
| 50 | 5.61 | V 88% | 0.92 | 0.77 | 0.49 | 0.72 |
| 51 | 5.70 | V 87% | 1.59 | 1.22 | 0.18 | 1.00 |
| 52 | 5.73 | V 85% | 1.44 | 1.76 | 0.13 | 1.11 |
| 53 | 5.81 | V 84% | 0.93 | 2.14 | −0.33 | 0.92 |
| 54 | 6.62 | V 93% | 2.22 | 1.16 | 0.07 | 1.15 |
| 55 | 6.68 | V 93% | 2.33 | 1.19 | 0.04 | 1.19 |
| 56 | 7.20 | V 95% | 1.37 | 0.81 | 0.11 | 0.76 |
| 57 | 7.45 | V 92% | 1.05 | 0.58 | 0.09 | 0.57 |
| 58 | 7.55 | V 92% | 1.06 | 0.60 | 0.05 | 0.57 |
| 59 | 7.85 | V 95% | 2.14 | 0.27 | −0.36 | 0.68 |
| 60 | 8.15 | V 86% | 0.43 | 0.22 | −0.21 | 0.15 |

Over the whole mesh, with the branches numbered by frequency at each wave vector:

| Branch | Range (THz) | Mean γ | Its standard deviation | Heat capacity at 300 K (k) | Mostly |
| --- | --- | --- | --- | --- | --- |
| 1 | 0.08 to 1.03 | 0.78 | 1.27 | 0.997 | Po 80% |
| 2 | 0.15 to 1.07 | 0.80 | 1.12 | 0.999 | Po 75% |
| 3 | 0.28 to 1.12 | 0.87 | 1.44 | 0.998 | Po 75% |
| 4 | 0.29 to 1.17 | 0.81 | 1.28 | 0.998 | Po 76% |
| 5 | 0.40 to 1.36 | 0.80 | 1.29 | 0.998 | Po 76% |
| 6 | 0.73 to 1.43 | 0.39 | 1.44 | 0.997 | Po 77% |
| 7 | 0.93 to 1.52 | 0.24 | 1.25 | 0.997 | Po 78% |
| 8 | 1.05 to 1.56 | 0.74 | 0.98 | 0.996 | Po 80% |
| 9 | 1.06 to 1.66 | 0.93 | 0.86 | 0.996 | Po 80% |
| 10 | 1.10 to 1.75 | 1.07 | 0.85 | 0.996 | Po 81% |
| 11 | 1.16 to 1.79 | 0.99 | 0.84 | 0.995 | Po 82% |
| 12 | 1.24 to 1.82 | 1.27 | 0.84 | 0.995 | Po 85% |
| 13 | 1.41 to 1.89 | 1.45 | 0.92 | 0.994 | Po 85% |
| 14 | 1.49 to 1.92 | 1.49 | 0.84 | 0.994 | Po 86% |
| 15 | 1.60 to 1.97 | 1.48 | 0.55 | 0.993 | Po 87% |
| 16 | 1.62 to 2.02 | 1.38 | 0.49 | 0.993 | Po 89% |
| 17 | 1.69 to 2.11 | 1.22 | 0.32 | 0.992 | Po 92% |
| 18 | 1.77 to 2.20 | 1.21 | 0.34 | 0.992 | Po 90% |
| 19 | 1.94 to 2.25 | 1.22 | 0.40 | 0.991 | Po 90% |
| 20 | 1.98 to 2.27 | 1.12 | 0.26 | 0.991 | Po 91% |
| 21 | 2.02 to 2.34 | 1.07 | 0.21 | 0.990 | Po 90% |
| 22 | 2.07 to 2.35 | 1.08 | 0.26 | 0.990 | Po 91% |
| 23 | 2.13 to 2.37 | 1.04 | 0.27 | 0.989 | Po 91% |
| 24 | 2.16 to 2.40 | 0.93 | 0.30 | 0.989 | Po 92% |
| 25 | 2.19 to 2.44 | 0.98 | 0.22 | 0.988 | Po 91% |
| 26 | 2.22 to 2.47 | 0.98 | 0.24 | 0.988 | Po 89% |
| 27 | 2.28 to 2.55 | 0.96 | 0.24 | 0.987 | Po 77% |
| 28 | 2.46 to 2.59 | 0.76 | 0.44 | 0.986 | Po 63% |
| 29 | 2.51 to 2.65 | 1.01 | 0.27 | 0.986 | Po 60% |
| 30 | 2.54 to 2.70 | 0.97 | 0.32 | 0.986 | Po 59% |
| 31 | 2.56 to 2.71 | 0.86 | 0.31 | 0.985 | Po 54% |
| 32 | 2.59 to 2.73 | 0.85 | 0.31 | 0.985 | Po 58% |
| 33 | 2.61 to 2.78 | 0.91 | 0.29 | 0.985 | Po 69% |
| 34 | 2.64 to 2.83 | 1.05 | 0.30 | 0.984 | Po 71% |
| 35 | 2.68 to 2.89 | 1.29 | 0.42 | 0.984 | Po 53% |
| 36 | 2.71 to 2.93 | 1.28 | 0.52 | 0.983 | Sr 56% |
| 37 | 2.74 to 2.98 | 1.46 | 0.60 | 0.983 | Sr 51% |
| 38 | 2.77 to 3.05 | 1.48 | 0.62 | 0.982 | Po 52% |
| 39 | 2.80 to 3.09 | 1.27 | 0.49 | 0.982 | Po 63% |
| 40 | 2.83 to 3.13 | 1.05 | 0.16 | 0.981 | Po 78% |
| 41 | 2.86 to 3.20 | 0.97 | 0.17 | 0.980 | Po 86% |
| 42 | 2.93 to 3.35 | 0.50 | 0.28 | 0.978 | Po 95% |
| 43 | 3.20 to 3.56 | 0.63 | 0.22 | 0.976 | Po 95% |
| 44 | 3.22 to 3.60 | 0.73 | 0.10 | 0.975 | Po 97% |
| 45 | 3.71 to 4.03 | 1.94 | 0.26 | 0.969 | Sr 85% |
| 46 | 3.74 to 4.07 | 1.90 | 0.26 | 0.969 | Sr 85% |
| 47 | 3.83 to 4.11 | 1.81 | 0.25 | 0.968 | Sr 83% |
| 48 | 3.89 to 4.22 | 1.73 | 0.29 | 0.966 | Sr 81% |
| 49 | 5.36 to 5.49 | 0.86 | 0.12 | 0.939 | V 87% |
| 50 | 5.48 to 5.62 | 1.12 | 0.16 | 0.937 | V 85% |
| 51 | 5.58 to 5.70 | 1.07 | 0.06 | 0.935 | V 88% |
| 52 | 5.65 to 5.79 | 1.07 | 0.07 | 0.933 | V 88% |
| 53 | 5.80 to 6.25 | 0.84 | 0.18 | 0.926 | V 91% |
| 54 | 6.14 to 6.60 | 1.02 | 0.10 | 0.917 | V 92% |
| 55 | 6.70 to 7.45 | 0.99 | 0.18 | 0.900 | V 94% |
| 56 | 7.21 to 7.52 | 0.65 | 0.11 | 0.892 | V 95% |
| 57 | 7.33 to 7.61 | 0.67 | 0.16 | 0.889 | V 94% |
| 58 | 7.57 to 7.82 | 0.66 | 0.15 | 0.882 | V 92% |
| 59 | 7.85 to 8.04 | 0.59 | 0.14 | 0.877 | V 92% |
| 60 | 8.00 to 8.20 | 0.29 | 0.08 | 0.871 | V 87% |

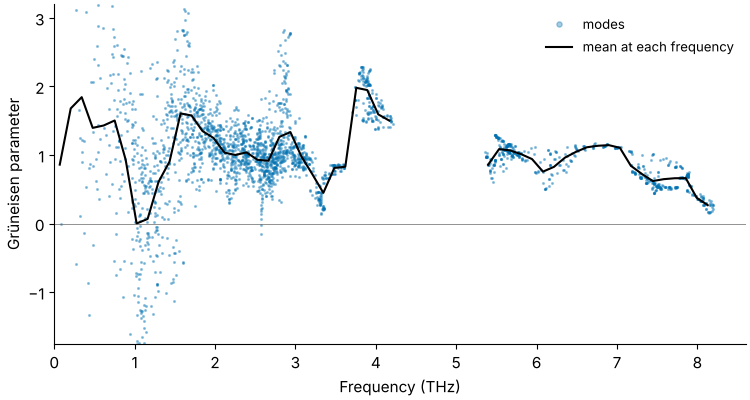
The volume Grüneisen parameters of 2,500 modes of S1 picked at random from the mesh, of which 23 lie outside the plot. A positive one softens as the crystal swells. Modes with a negative one hold 5.1% of the heat capacity at 300 K.

### Expansion to first order

Warming at a fixed cell builds up a thermal pressure, positive in compression, whose slope with temperature is Σ c·γᵢ/V over the modes, where c is a mode's heat capacity. Letting the cell yield turns that into α = S·Σ c·γ/V. At 300 K, Cv = 2.9147 k per atom and V = 32.377 Å³ per atom, so Cv/V = 1.2429 MPa/K.

| Direction | γ, weighted by heat capacity | Thermal pressure's slope (MPa/K) | α (10⁻⁶/K) |
| --- | --- | --- | --- |
| xx | 1.482 | 1.841 | 12.77 |
| yy | 1.634 | 2.031 | 36.68 |
| zz | −0.028 | −0.034 | −21.62 |
| yz | 0.566 | 0.703 | 170.23 |
| xz | 0.349 | 0.434 | 118.51 |
| xy | 0.089 | 0.111 | −0.12 |

The first three add up to a volume coefficient of 27.8×10⁻⁶/K, and the shears are engineering strains. The tensor's principal values are −103.5, 20.2, 111.2×10⁻⁶/K. Zero-point motion alone swells the static cell by 0.20% in volume. The heat capacity at constant pressure adds T·V·α·C·α, which is 0.1898 k per atom at 300 K.

| T (K) | γ = αBV/Cv | α along a (10⁻⁶/K) | along b | along c | α volume | Volume over the static one (%) | Cp (J/(K mol of atoms)) |
| --- | --- | --- | --- | --- | --- | --- | --- |
| 30 | 0.429 | 3.20 | 16.89 | 15.01 | 8.41 | 0.214 | 8.251 |
| 40 | 0.461 | 4.80 | 21.73 | 16.61 | 12.59 | 0.224 | 11.520 |
| 50 | 0.477 | 6.16 | 25.08 | 17.53 | 15.85 | 0.239 | 14.038 |
| 75 | 0.489 | 8.59 | 29.87 | 18.44 | 20.95 | 0.285 | 18.183 |
| 100 | 0.489 | 10.05 | 32.26 | 18.60 | 23.61 | 0.342 | 20.612 |
| 125 | 0.487 | 10.94 | 33.62 | 18.59 | 25.12 | 0.403 | 22.144 |
| 150 | 0.485 | 11.51 | 34.45 | 18.53 | 26.04 | 0.467 | 23.172 |
| 200 | 0.482 | 12.15 | 35.35 | 18.44 | 27.05 | 0.600 | 24.454 |
| 250 | 0.480 | 12.48 | 35.80 | 18.38 | 27.54 | 0.736 | 25.244 |
| 300 | 0.479 | 12.66 | 36.06 | 18.34 | 27.82 | 0.875 | 25.812 |

Under 30 K the mesh is too coarse for the few modes that count. By 350 K the strain from warming has passed 1.7% in the mean or 3% in one direction, and a theory of first order gives no value.

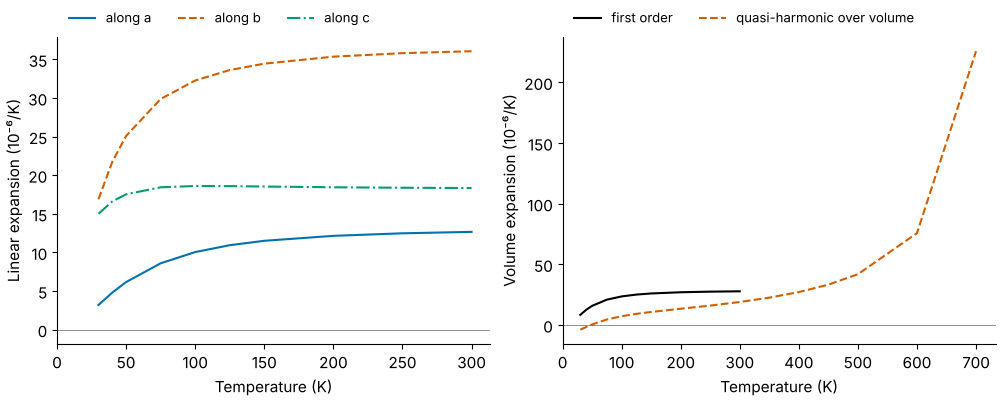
The coefficients of thermal expansion of S1, along the conventional cell's axes to first order (left) and of its volume (right). The first-order curves end before the strain from warming passes 1.7% in the mean or 3% in one direction. The quasi-harmonic curve ends where its least free energy leaves the volumes in the fit, or at 1,000 K.

### The quasi-harmonic approximation over volume

At each of these volumes the cell's shape and the atoms were relaxed in the static potential, and the phonons were calculated again. Energies are in meV per atom, the static one being measured from the static minimum.

| Change (%) | Volume (Å³/atom) | Static energy | Static pressure (GPa) | Lowest mode (THz) | Mean (THz) | Phonons' free energy at 0 K | 300 K | 600 K | 900 K | In the fit |
| --- | --- | --- | --- | --- | --- | --- | --- | --- | --- | --- |
| 0.0 | 32.377 | 0.00 | 0.000 | 0.08 | 3.163 | 19.62 | −66.22 | −241.67 | −457.31 | yes |
| 1.0 | 32.701 | 0.21 | −0.219 | 0.08 | 3.150 | 19.54 | −66.43 | −242.07 | −457.92 | yes |
| 2.0 | 33.025 | 0.73 | −0.340 | 0.08 | 3.146 | 19.51 | −66.52 | −242.24 | −458.16 | yes |
| 3.5 | 33.511 | 2.16 | −0.589 | 0.07 | 3.116 | 19.33 | −67.40 | −243.97 | −460.75 | yes |
| 5.0 | 33.996 | 4.23 | −0.767 | 0.06 | 3.095 | 19.20 | −68.10 | −245.35 | −462.81 | yes |
| 7.0 | 34.644 | 7.68 | −0.937 | 0.06 | 3.088 | 19.15 | −68.11 | −245.36 | −462.82 | no |
| 9.5 | 35.453 | 13.14 | −1.210 | 0.05 | 3.062 | 18.99 | −68.68 | −246.47 | −464.49 | no |

The scan's 2 volumes below the static one aren't shown, and the fit uses none of them.

Modes that are imaginary or under 0.1 THz are left out of the sums, and take their entropy with them. So the fit uses the longest run of volumes round the static one in which a real lowest mode keeps a third of its frequency, the share that is left out changes by under 0.05%, the cell relaxed, and the results lie on smooth curves.

The static energy is fitted by a third-order Birch–Murnaghan curve, which gives the calculated pressures within 0.04 GPa, and the phonons' free energy by a parabola, which misses it at 300 K by at most 0.143 meV per atom. Their sum F is least at the equilibrium volume. There B = V·∂²F/∂V², α = (∂s/∂V)/B with s the entropy, and Cp = Cv + T·V·B·α².

| T (K) | Volume (Å³/atom) | B (GPa) | α volume (10⁻⁶/K) | The same to first order | Cp (J/(K mol of atoms)) |
| --- | --- | --- | --- | --- | --- |
| 0 | 32.4028 | 17.0 | 0.0 | 0.0 | 0.000 |
| 50 | 32.3988 | 16.5 | 0.5 | 15.8 | 13.876 |
| 75 | 32.4008 | 16.1 | 4.6 | 20.9 | 17.878 |
| 100 | 32.4057 | 15.7 | 7.3 | 23.6 | 20.162 |
| 125 | 32.4125 | 15.2 | 9.3 | 25.1 | 21.551 |
| 150 | 32.4206 | 14.8 | 10.8 | 26.0 | 22.437 |
| 200 | 32.4405 | 13.9 | 13.5 | 27.0 | 23.442 |
| 250 | 32.4643 | 12.9 | 16.1 | 27.5 | 23.960 |
| 300 | 32.4927 | 12.0 | 19.0 | 27.8 | 24.261 |
| 350 | 32.5263 | 11.0 | 22.6 | none | 24.456 |
| 400 | 32.5667 | 10.0 | 27.2 | none | 24.596 |
| 450 | 32.6157 | 9.0 | 33.3 | none | 24.710 |
| 500 | 32.6768 | 8.0 | 41.9 | none | 24.820 |
| 600 | 32.8606 | 5.8 | 75.8 | none | 25.153 |
| 700 | 33.2786 | 2.9 | 225.7 | none | 26.910 |

By 800 K the least free energy has left the volumes in the fit, and no value is given.

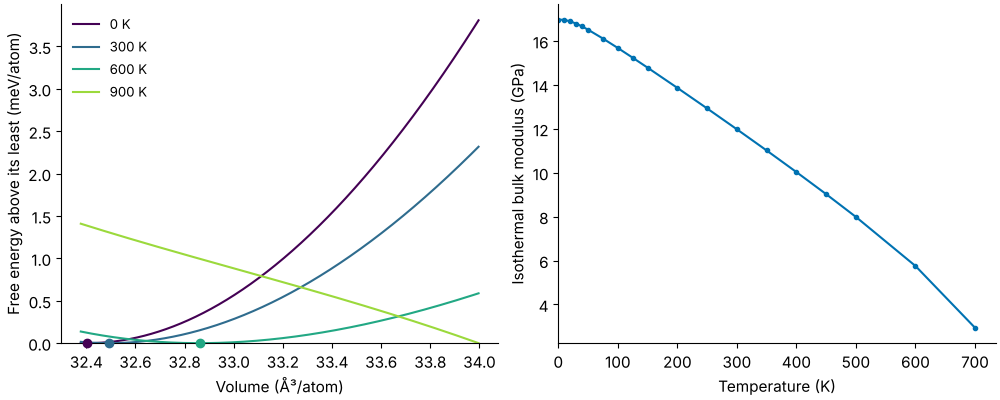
The fitted quasi-harmonic free energy of S1 against volume, each curve measured from its own lowest value, with a dot on each minimum that lies inside the range (left). The bulk modulus is the curvature at the minimum (right). Volumes below the static one aren't shown.

### Error bars

The first-order calculation was repeated with a supercell of 80 atoms, a mesh of 10×8×4 and strains of ±1.0%. Its lowest mode is 0.14 THz. At 300 K the two runs give the following.

| Run | α along a (10⁻⁶/K) | along b | along c | α volume | γ = αBV/Cv | Static B (GPa) | Cp (J/(K mol of atoms)) | Entropy (J/(K mol of atoms)) |
| --- | --- | --- | --- | --- | --- | --- | --- | --- |
| Main | 12.66 | 36.06 | 18.34 | 27.82 | 0.48 | 21.40 | 25.81 | 46.97 |
| Repeated | 12.47 | 28.68 | 36.91 | 41.21 | 0.67 | 20.18 | 25.53 | 46.99 |

The potential was tested against r²SCAN+rVV10 (with parallel spins, and U = 2.20 eV on V, from the calculation of U) in a cell of 20 atoms of S1, at rest and with every atom moved at random by about 0.06 Å along each axis, one way and then the opposite way. The part of the forces that changes sign is harmonic, and the part that keeps its sign is anharmonic.

| Part | DFT's rms force (eV/Å) | The potential's over DFT's, by least squares | Rms miss |
| --- | --- | --- | --- |
| Harmonic | 0.3224 | 0.83 | 30% |
| Anharmonic | 0.0819 | 0.79 | 46% |

Scaling each set of constants to match DFT gives a further row. The expansion goes as the cubic constants over the square of the harmonic ones, γ as their plain ratio, B as the harmonic ones, and the entropy as −1.5R times their logarithm.

| Value | Source | Arithmetic | Change |
| --- | --- | --- | --- |
| Volume expansion, first order (10⁻⁶/K) | supercell, mesh and strain | 41.21 − 27.82 | 13.39 |
| Volume expansion, first order (10⁻⁶/K) | the two theories | 19.01 − 27.82 | −8.81 |
| Volume expansion, first order (10⁻⁶/K) | the overall force ratio to DFT | 27.82 × (0.83²/0.79 − 1) | −3.56 |
| Volume expansion, quasi-harmonic over volume (10⁻⁶/K) | the two theories | 27.82 − 19.01 | 8.81 |
| Volume expansion, quasi-harmonic over volume (10⁻⁶/K) | the overall force ratio to DFT | 19.01 × (0.83²/0.79 − 1) | −2.43 |
| Grüneisen parameter, αBV/Cv | supercell, mesh and strain | 0.67 − 0.48 | 0.19 |
| Grüneisen parameter, αBV/Cv | the two theories | −8.81 × 0.0172, which is BV/Cv in 10⁶ K | −0.15 |
| Grüneisen parameter, αBV/Cv | the overall force ratio to DFT | 0.48 × (0.83/0.79 − 1) | 0.02 |
| Cp (J/(K mol of atoms)) | supercell, mesh and strain | 25.53 − 25.81 | −0.28 |
| Cp (J/(K mol of atoms)) | the expansion's bar | 2 × 16.42/234.87 × 1.58, which is Cp − Cv; 234.87 is the sum of the principal expansions without their signs | 0.22 |
| Vibrational entropy (J/(K mol of atoms)) | supercell, mesh and strain | 46.99 − 46.97 | 0.02 |
| Vibrational entropy (J/(K mol of atoms)) | the overall force ratio to DFT | 1.5R × ln 0.83 | −2.32 |
| Static bulk modulus (GPa) | supercell, mesh and strain | 20.18 − 21.40 | −1.22 |
| Static bulk modulus (GPa) | the overall force ratio to DFT | 21.40 × (1/0.83 − 1) | 4.38 |
| Bulk modulus, quasi-harmonic over volume (GPa) | the overall force ratio to DFT | 11.98 × (1/0.83 − 1) | 2.45 |

A value's bar is the root of the sum of the squares of its changes, and at least one in the last place that is printed.

## The polymorph's values

| At 300 K | Value | Error bar | The bar covers |
| --- | --- | --- | --- |
| Volume expansion, first order (10⁻⁶/K) | 27.8 | ±16.4 | supercell, mesh and strain; the two theories; the overall force ratio to DFT |
| Volume expansion, quasi-harmonic over volume (10⁻⁶/K) | 19.0 | ±9.1 | the two theories; the overall force ratio to DFT |
| Grüneisen parameter, αBV/Cv | 0.48 | ±0.24 | supercell, mesh and strain; the two theories; the overall force ratio to DFT |
| Cp (J/(K mol of atoms)) | 25.81 | ±0.36 | supercell, mesh and strain; the expansion's bar |
| Vibrational entropy (J/(K mol of atoms)) | 46.97 | ±2.32 | supercell, mesh and strain; the overall force ratio to DFT |
| Static bulk modulus (GPa) | 21.4 | ±4.5 | supercell, mesh and strain; the overall force ratio to DFT |
| Bulk modulus, quasi-harmonic over volume (GPa) | 12.0 | ±2.5 | the overall force ratio to DFT |
| Cp (J/(g K)) | 0.169 | ±0.002 | supercell, mesh and strain; the expansion's bar |
| Debye temperature of the hot limit, from the mean square frequency (K) | 231 | not calculated | nothing |

The linear expansion of S1 at 300 K, to first order and in 10⁻⁶/K, is:

| Run | Along a | Along b | Along c | Least principal value | Middle | Greatest |
| --- | --- | --- | --- | --- | --- | --- |
| Main | 12.7 | 36.1 | 18.3 | −103.5 | 20.2 | 111.2 |
| Repeated with other settings | 12.5 | 28.7 | 36.9 | −85.5 | 21.6 | 105.1 |

As a test, six supercells were drawn from the harmonic phonons' own distribution of displacements, with zero-point motion. This is the rms force that the harmonic constants miss in them, as a share of the whole, at the first of 100, 300 and 600 K where it passes 40%. A large share need not shift an element's mean frequency much.

| T (K) | All atoms of S1 | V | Sr | Po |
| --- | --- | --- | --- | --- |
| 600 | 35% | 33% | 42% | 33% |

No bar covers anharmonicity beyond the quasi-harmonic level or the functional's error. The test against DFT enters only as overall ratios of the forces in a fixed cell, and strains nothing, so the potential's error can be far over these bars, most of all in the bulk modulus. Even at 100 K the two routes give 23.6 and 7.3 × 10⁻⁶/K for S1, so their difference may be partly numerical. The potential has no spins, so magnetic order, its heat capacity and its coupling to the lattice are left out. For Sr in S1 42% of the rms force isn't harmonic at 600 K, so that element's motion is rough from there. No separate long-range electric term is added to the phonons, so the splitting of longitudinal from transverse optical modes is missing at Γ and rough near it. Values above room temperature assume that the phase survives. The electrons' heat capacity is left out.


